# The statistical mechanics of Ra2HoIn2I13

The nominal charges in Ra2HoIn2I13 are Ra +2, Ho +3, In +3 and I -1. This works out the orderings within each of its polymorphs, which polymorph is lowest at each temperature, and whether it would split into other compounds. These energies come from the open learned potential PET-MAD (pet-mad-s v1.6.0), an open potential that learned r²SCAN, not from DFT, and are for static structures at zero pressure. Heights are in meV per atom above the lowest state that the search found. A structure is given by its space group, its conventional cell in Å and degrees, and one atom of each site, with its Wyckoff position and fractional coordinates. Wave vectors and meshes refer to the primitive cell that was calculated, which isn't always the one printed. An atom's neighbours are those within 1.2 times the distance of its nearest, with each distance scaled by the two atoms' covalent radii, and any within the sum of those radii.

## Exchanges

The energy in eV to exchange two atoms and relax, from the cheapest to the dearest exchange tried:
In S1, in a cell of 36 atoms: In with Ho, 0.65 to 0.81; In with Ra, 0.44 to 2.35; Ho with Ra, 0.47 to 1.03.
In S2, in a cell of 36 atoms: In with Ho, 0.60 to 0.82; In with Ra, 1.00 to 2.57; Ho with Ra, 0.64 to 0.88.
In S3, in a cell of 36 atoms: In with Ho, 0.61 to 0.82; In with Ra, 0.86 to 2.64; Ho with Ra, 0.45 to 1.12.
In S5, in a cell of 36 atoms: In with Ho, 0.70 to 0.87; In with Ra, 0.55 to 2.58; Ho with Ra, 0.55 to 1.07.
In S6, in a cell of 54 atoms: In with Ho, 0.54 to 0.80; In with Ra, 1.03 to 2.35; Ho with Ra, 0.44 to 0.83.
In S7, in a cell of 36 atoms: In with Ho, 0.45 to 0.66; In with Ra, 0.45 to 2.38; Ho with Ra, 0.49 to 1.00.
In S9, in a cell of 36 atoms: In with Ho, 0.51 to 0.65; In with Ra, 0.44 to 1.54; Ho with Ra, 0.43 to 0.94.
In S10, in a cell of 36 atoms: In with Ho, 0.56 to 0.86; In with Ra, 0.81 to 1.68; Ho with Ra, 0.42 to 0.74.
In S17, in a cell of 36 atoms: In with Ho, 0.52 to 0.72; In with Ra, 0.37 to 2.40; Ho with Ra, 0.71 to 1.02.
In S18, in a cell of 36 atoms: In with Ho, 0.40 to 0.73; In with Ra, 1.05 to 2.64; Ho with Ra, 0.48 to 0.88.
In S19, in a cell of 36 atoms: In with Ho, 0.61 to 0.94; In with Ra, 0.74 to 2.43; Ho with Ra, 0.28 to 0.72.
In S20, in a cell of 36 atoms: In with Ho, 0.45 to 0.56; In with Ra, 0.40 to 2.47; Ho with Ra, 0.22 to 1.36.

## Framework F1

Framework F1 was taken from state S3. In its cell of 36 atoms, Ho and Ra share sites, which gives 15 arrangements. With the shared sites taken as alike it has space group P1, and 1 symmetry operations map the cell on itself. Symmetry leaves 15 distinct ones, and all were relaxed. In 9 the atoms left the framework as they relaxed.

At 300 K, kT = 0.02585 eV. For F1, the 10 largest terms g exp(−ΔE/kT), with ΔE in eV for the cell of 36 atoms above its lowest ordering, and g the number of arrangements that an ordering stands for:
1 × exp(−0.0000/0.02585) = 1
1 × exp(−0.4566/0.02585) = 2.139e-08
1 × exp(−0.5101/0.02585) = 2.694e-09
1 × exp(−0.5698/0.02585) = 2.673e-10
1 × exp(−0.6628/0.02585) = 7.347e-12
1 × exp(−0.6933/0.02585) = 2.259e-12
1 × exp(−0.8079/0.02585) = 2.673e-14
1 × exp(−0.8301/0.02585) = 1.134e-14
1 × exp(−0.8437/0.02585) = 6.716e-15
1 × exp(−0.9719/0.02585) = 4.716e-17
The other 5 orderings add 0.
Z = 1, so F = −kT ln Z = 0.0000 eV for the cell, or 0.00 meV/atom. The mean ΔE is 0.0000 eV, so S = ln Z + ⟨ΔE⟩/kT = 0.000 + 0.000 = 0.000 k for the cell, against ln 15 = 2.708 k for a random arrangement.

At 900 K, kT = 0.07756 eV. For F1, the 10 largest terms g exp(−ΔE/kT), with ΔE in eV for the cell of 36 atoms above its lowest ordering, and g the number of arrangements that an ordering stands for:
1 × exp(−0.0000/0.07756) = 1
1 × exp(−0.4566/0.07756) = 0.002776
1 × exp(−0.5101/0.07756) = 0.001391
1 × exp(−0.5698/0.07756) = 0.0006442
1 × exp(−0.6628/0.07756) = 0.0001944
1 × exp(−0.6933/0.07756) = 0.0001312
1 × exp(−0.8079/0.07756) = 2.99e-05
1 × exp(−0.8301/0.07756) = 2.247e-05
1 × exp(−0.8437/0.07756) = 1.887e-05
1 × exp(−0.9719/0.07756) = 3.613e-06
The other 5 orderings add 5.274e-06.
Z = 1.005, so F = −kT ln Z = -0.0004 eV for the cell, or -0.01 meV/atom. The mean ΔE is 0.0026 eV, so S = ln Z + ⟨ΔE⟩/kT = 0.005 + 0.034 = 0.039 k for the cell, against ln 15 = 2.708 k for a random arrangement.

For F1 against temperature: the mean energy and the free energy of the arrangements (meV/atom above the lowest state, without vibrations), their entropy and heat capacity (k per atom), the lowest ordering's share, and the Warren–Cowley parameters of nearest shared sites (Ho-Ra), which are negative where unlike neighbours are commoner than by chance. Where the atoms' sizes differ much, that shell can miss the longer bonds, and since the parameters are normalised by the overall composition they can then pass their usual bounds. An ordering's symmetry copies count as arrangements here. A random arrangement's entropy is 0.075 k per atom.
100 K: E +0.8, F +0.8, S 0.000, C 0.000, lowest 100%, α -1.25
200 K: E +0.8, F +0.8, S 0.000, C 0.000, lowest 100%, α -1.25
300 K: E +0.8, F +0.8, S 0.000, C 0.000, lowest 100%, α -1.25
450 K: E +0.8, F +0.8, S 0.000, C 0.000, lowest 100%, α -1.25
600 K: E +0.8, F +0.8, S 0.000, C 0.001, lowest 100%, α -1.25
750 K: E +0.8, F +0.8, S 0.000, C 0.002, lowest 100%, α -1.25
900 K: E +0.9, F +0.8, S 0.001, C 0.006, lowest 99%, α -1.24
1050 K: E +1.0, F +0.8, S 0.002, C 0.012, lowest 99%, α -1.24; 1.3% has left the framework
1200 K: E +1.2, F +0.7, S 0.005, C 0.020, lowest 97%, α -1.22; 2.6% has left the framework
1500 K: E +1.9, F +0.6, S 0.011, C 0.036, lowest 93%, α -1.17; 6.7% has left the framework
1800 K: E +3.1, F +0.2, S 0.019, C 0.050, lowest 86%, α -1.09; 13% has left the framework

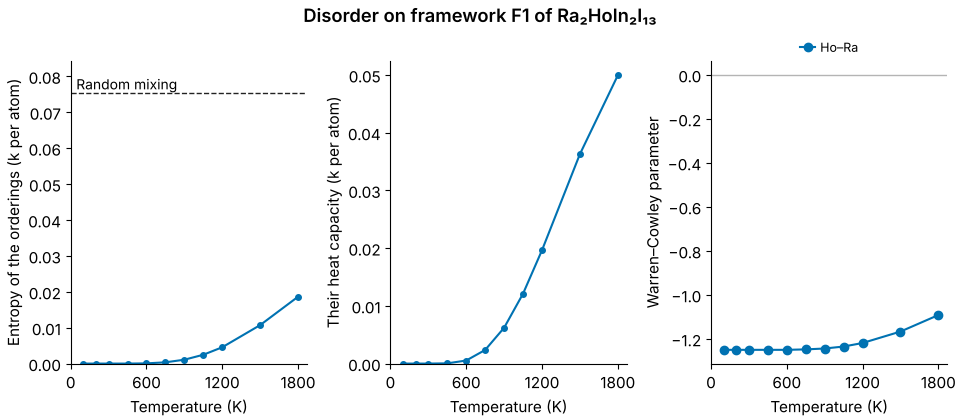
The orderings of framework F1 in equilibrium, without vibrations. Their entropy is 0.000 k per atom at 300 K and 0.001 at 900 K, against 0.075 for random mixing. A negative Warren–Cowley parameter means that unlike neighbours are commoner than by chance.

The lowest ordering of F1:
P1; a 11.587, b 12.017, c 14.434, α 99.6, β 104.4, γ 105.4
Ra 0.350 0.338 0.644
Ra 0.053 0.038 0.790
Ra 0.821 0.800 0.044
Ra 0.643 0.608 0.318
Ho 0.018 0.038 0.476
Ho 0.462 0.523 0.001
In 0.709 0.277 0.439
In 0.939 0.218 0.067
In 0.164 0.745 0.941
In 0.499 0.736 0.586
I 0.269 0.618 0.602
I 0.855 0.854 0.555
I 0.197 0.202 0.399
I 0.026 0.247 0.637
I 0.946 0.818 0.301
I 0.629 0.228 0.596
I 0.927 0.269 0.887
I 0.889 0.494 0.477
I 0.014 0.396 0.228
I 0.245 0.009 0.622
I 0.781 0.088 0.356
I 0.930 0.726 0.817
I 0.588 0.544 0.553
I 0.709 0.058 0.045
I 0.335 0.461 0.150
I 0.578 0.591 0.840
I 0.548 0.778 0.128
I 0.367 0.262 0.882
I 0.129 0.734 0.119
I 0.466 0.800 0.409
I 0.324 0.945 0.923
I 0.651 0.914 0.749
I 0.716 0.501 0.100
I 0.216 0.543 0.861
I 0.519 0.277 0.283
I 0.089 0.067 0.066
Ra has 8 or 9 I at 3.42–3.97 Å; Ho has 6 I at 2.97–3.15 Å; In has 4 I at 2.66–2.82 Å.
Volume 50.48 Å³/atom. Energy +0.8 meV/atom.

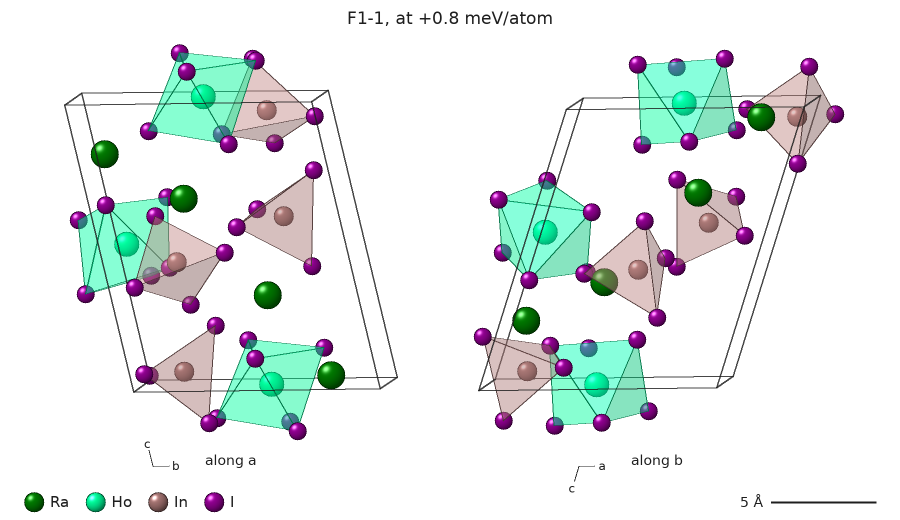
F1-1, at +0.8 meV/atom, seen along a (left) and along b (right), with its conventional cell outlined. Polyhedra are drawn round Ho and In, and the bonds of Ra are left out.

The special quasirandom structure of F1, relaxed:
P1; a 11.838, b 12.354, c 13.935, α 96.0, β 101.7, γ 104.8
Ra 0.058 0.046 0.434
Ra 0.359 0.350 0.658
Ra 0.068 0.036 0.788
Ra 0.789 0.784 0.029
Ho 0.444 0.517 0.008
Ho 0.626 0.577 0.316
In 0.731 0.295 0.438
In 0.912 0.185 0.055
In 0.154 0.737 0.956
In 0.519 0.736 0.582
I 0.290 0.632 0.595
I 0.896 0.871 0.574
I 0.262 0.284 0.409
I 0.046 0.258 0.633
I 0.846 0.787 0.287
I 0.665 0.256 0.610
I 0.922 0.242 0.872
I 0.872 0.511 0.431
I 0.986 0.354 0.209
I 0.291 0.043 0.639
I 0.774 0.102 0.357
I 0.938 0.727 0.826
I 0.606 0.548 0.546
I 0.688 0.041 0.036
I 0.353 0.490 0.195
I 0.572 0.575 0.839
I 0.514 0.762 0.102
I 0.348 0.267 0.909
I 0.094 0.717 0.133
I 0.531 0.792 0.396
I 0.311 0.932 0.935
I 0.644 0.896 0.745
I 0.689 0.496 0.113
I 0.206 0.543 0.876
I 0.541 0.306 0.290
I 0.057 0.036 0.078
Ra has 6 to 8 I at 3.37–4.00 Å (uncounted ones from 4.07); Ho has 6 or 7 I at 3.00–3.36 Å; In has 4 I at 2.66–2.82 Å.
Volume 52.85 Å³/atom. Energy +31.7 meV/atom.

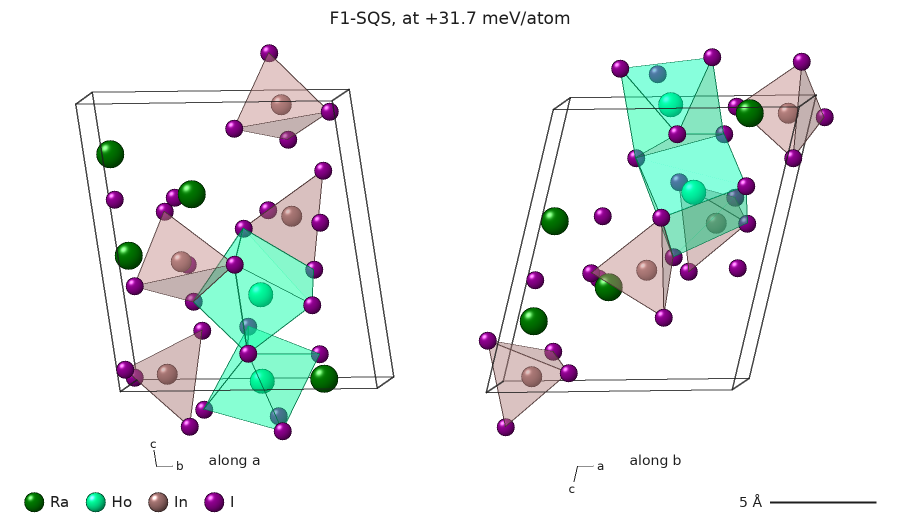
F1-SQS, at +31.7 meV/atom, seen along a (left) and along b (right), with its conventional cell outlined. Polyhedra are drawn round Ho and In, and the bonds of Ra are left out.

## Framework F2

Framework F2 was taken from state S19. In its cell of 36 atoms, Ho and Ra share sites, which gives 15 arrangements. With the shared sites taken as alike it has space group P1, and 1 symmetry operations map the cell on itself. Symmetry leaves 15 distinct ones, and all were relaxed. In 10 the atoms left the framework as they relaxed.

At 300 K, kT = 0.02585 eV. For F2, the 10 largest terms g exp(−ΔE/kT), with ΔE in eV for the cell of 36 atoms above its lowest ordering, and g the number of arrangements that an ordering stands for:
1 × exp(−0.0000/0.02585) = 1
1 × exp(−0.2362/0.02585) = 0.0001078
1 × exp(−0.2802/0.02585) = 1.964e-05
1 × exp(−0.3074/0.02585) = 6.852e-06
1 × exp(−0.4871/0.02585) = 6.568e-09
1 × exp(−0.5215/0.02585) = 1.735e-09
1 × exp(−0.5968/0.02585) = 9.42e-11
1 × exp(−0.6628/0.02585) = 7.327e-12
1 × exp(−0.7211/0.02585) = 7.687e-13
1 × exp(−0.7473/0.02585) = 2.793e-13
The other 5 orderings add 2.598e-14.
Z = 1, so F = −kT ln Z = 0.0000 eV for the cell, or 0.00 meV/atom. The mean ΔE is 0.0000 eV, so S = ln Z + ⟨ΔE⟩/kT = 0.000 + 0.001 = 0.001 k for the cell, against ln 15 = 2.708 k for a random arrangement.

At 900 K, kT = 0.07756 eV. For F2, the 10 largest terms g exp(−ΔE/kT), with ΔE in eV for the cell of 36 atoms above its lowest ordering, and g the number of arrangements that an ordering stands for:
1 × exp(−0.0000/0.07756) = 1
1 × exp(−0.2362/0.07756) = 0.0476
1 × exp(−0.2802/0.07756) = 0.02698
1 × exp(−0.3074/0.07756) = 0.01899
1 × exp(−0.4871/0.07756) = 0.001873
1 × exp(−0.5215/0.07756) = 0.001202
1 × exp(−0.5968/0.07756) = 0.000455
1 × exp(−0.6628/0.07756) = 0.0001942
1 × exp(−0.7211/0.07756) = 9.161e-05
1 × exp(−0.7473/0.07756) = 6.537e-05
The other 5 orderings add 4.98e-05.
Z = 1.097, so F = −kT ln Z = -0.0072 eV for the cell, or -0.20 meV/atom. The mean ΔE is 0.0244 eV, so S = ln Z + ⟨ΔE⟩/kT = 0.093 + 0.314 = 0.407 k for the cell, against ln 15 = 2.708 k for a random arrangement.

For F2 against temperature: the mean energy and the free energy of the arrangements (meV/atom above the lowest state, without vibrations), their entropy and heat capacity (k per atom), the lowest ordering's share, and the Warren–Cowley parameters of nearest shared sites (Ho-Ra), which are negative where unlike neighbours are commoner than by chance. Where the atoms' sizes differ much, that shell can miss the longer bonds, and since the parameters are normalised by the overall composition they can then pass their usual bounds. An ordering's symmetry copies count as arrangements here. A random arrangement's entropy is 0.075 k per atom.
100 K: E +5.3, F +5.3, S 0.000, C 0.000, lowest 100%, α -0.50
200 K: E +5.3, F +5.3, S 0.000, C 0.000, lowest 100%, α -0.50
300 K: E +5.3, F +5.3, S 0.000, C 0.000, lowest 100%, α -0.50
450 K: E +5.3, F +5.3, S 0.001, C 0.004, lowest 100%, α -0.50
600 K: E +5.4, F +5.3, S 0.003, C 0.012, lowest 98%, α -0.49; 1.7% has left the framework
750 K: E +5.7, F +5.2, S 0.007, C 0.022, lowest 95%, α -0.48; 4.6% has left the framework
900 K: E +6.0, F +5.1, S 0.011, C 0.030, lowest 91%, α -0.47; 8.7% has left the framework
1050 K: E +6.4, F +4.9, S 0.016, C 0.036, lowest 86%, α -0.45; 13% has left the framework
1200 K: E +6.9, F +4.7, S 0.021, C 0.039, lowest 80%, α -0.43; 18% has left the framework
1500 K: E +8.0, F +4.0, S 0.031, C 0.043, lowest 70%, α -0.41; 28% has left the framework
1800 K: E +9.1, F +3.1, S 0.038, C 0.042, lowest 60%, α -0.38; 35% has left the framework

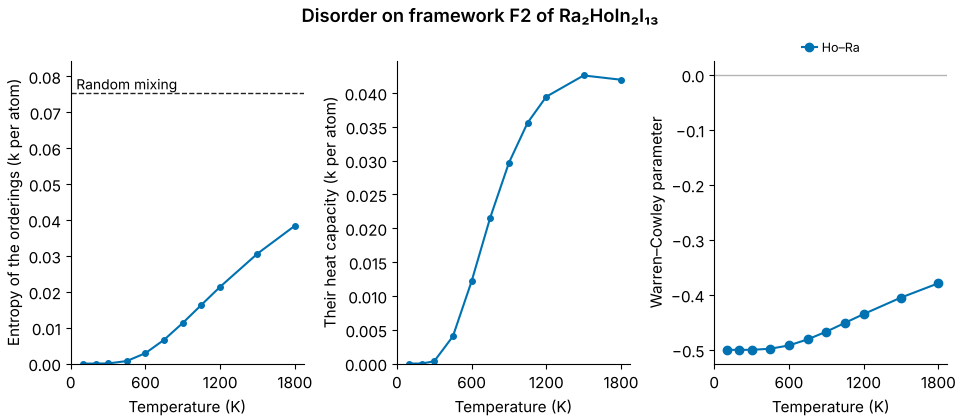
The orderings of framework F2 in equilibrium, without vibrations. Their entropy is 0.000 k per atom at 300 K and 0.011 at 900 K, against 0.075 for random mixing. A negative Warren–Cowley parameter means that unlike neighbours are commoner than by chance; up to 35% of the weight is on orderings that left the framework.

The lowest ordering of F2:
P1; a 11.719, b 12.033, c 14.412, α 99.7, β 99.4, γ 106.5
Ra 0.343 0.351 0.619
Ra 0.101 0.057 0.805
Ra 0.854 0.800 0.060
Ra 0.638 0.606 0.321
Ho 0.993 0.062 0.495
Ho 0.503 0.521 0.007
In 0.690 0.294 0.485
In 0.934 0.155 0.036
In 0.209 0.759 0.949
In 0.434 0.741 0.553
I 0.226 0.607 0.596
I 0.872 0.875 0.596
I 0.124 0.247 0.398
I 0.034 0.266 0.671
I 0.931 0.843 0.319
I 0.671 0.322 0.672
I 0.797 0.973 0.875
I 0.860 0.481 0.447
I 0.022 0.340 0.959
I 0.234 0.035 0.591
I 0.728 0.077 0.423
I 0.990 0.729 0.826
I 0.583 0.598 0.571
I 0.805 0.120 0.172
I 0.371 0.424 0.152
I 0.632 0.606 0.854
I 0.567 0.773 0.131
I 0.402 0.274 0.858
I 0.155 0.737 0.124
I 0.401 0.740 0.361
I 0.369 0.961 0.928
I 0.542 0.961 0.662
I 0.748 0.505 0.115
I 0.279 0.563 0.878
I 0.469 0.275 0.374
I 0.127 0.065 0.079
Ra has 8 or 9 I at 3.51–4.17 Å; Ho has 6 I at 2.99–3.17 Å; In has 4 I at 2.66–2.80 Å.
Volume 51.99 Å³/atom. Energy +5.3 meV/atom.

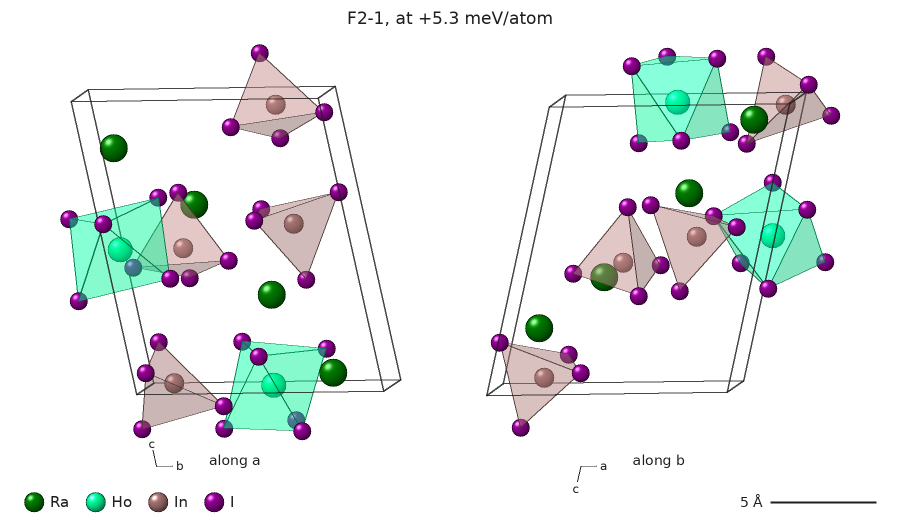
F2-1, at +5.3 meV/atom, seen along a (left) and along b (right), with its conventional cell outlined. Polyhedra are drawn round Ho and In, and the bonds of Ra are left out.

The special quasirandom structure of F2, relaxed:
P1; a 11.202, b 11.536, c 14.747, α 87.8, β 82.3, γ 72.0
Ra 0.671 0.288 0.582
Ra 0.554 0.481 0.004
Ra 0.229 0.894 0.062
Ra 0.395 0.601 0.316
Ho 0.984 0.959 0.487
Ho 0.983 0.060 0.744
In 0.729 0.663 0.475
In 0.803 0.981 0.045
In 0.159 0.326 0.950
In 0.246 0.371 0.557
I 0.417 0.153 0.598
I 0.175 0.861 0.627
I 0.770 0.097 0.387
I 0.788 0.971 0.661
I 0.186 0.930 0.316
I 0.687 0.602 0.654
I 0.984 0.860 0.895
I 0.531 0.842 0.422
I 0.574 0.060 0.985
I 0.008 0.199 0.560
I 0.968 0.703 0.439
I 0.193 0.116 0.842
I 0.394 0.532 0.558
I 0.871 0.822 0.180
I 0.557 0.331 0.209
I 0.413 0.739 0.874
I 0.231 0.596 0.123
I 0.766 0.285 0.812
I 0.223 0.229 0.116
I 0.215 0.365 0.378
I 0.935 0.506 0.969
I 0.060 0.471 0.691
I 0.541 0.737 0.138
I 0.355 0.394 0.851
I 0.755 0.462 0.370
I 0.906 0.163 0.072
Ra has 6 or 8 I at 3.40–4.05 Å; Ho has 6 I at 2.97–3.16 Å; In has 4 I at 2.68–2.88 Å.
Volume 49.91 Å³/atom. Energy +23.7 meV/atom.

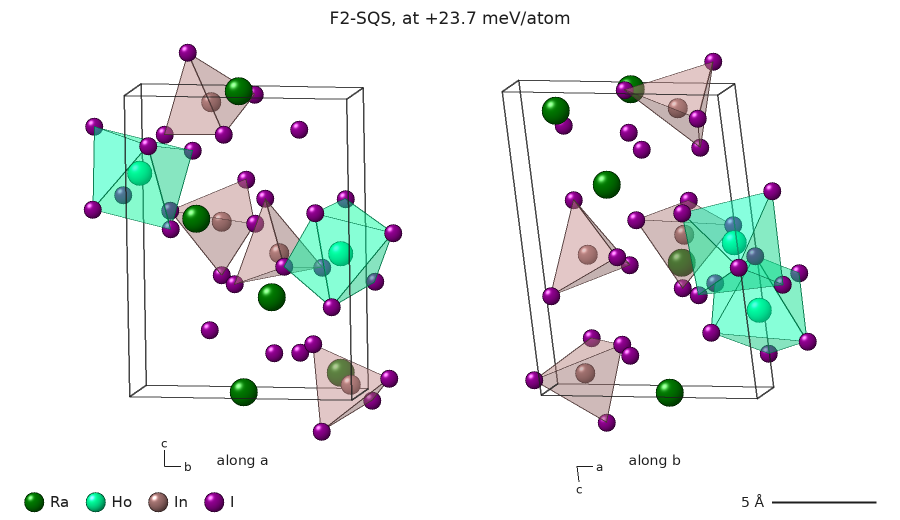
F2-SQS, at +23.7 meV/atom, seen along a (left) and along b (right), with its conventional cell outlined. Polyhedra are drawn round Ho and In, and the bonds of Ra are left out.

## Competing phases

111 phases of these elements were relaxed in the same potential. They are known or predicted structures, some with an element swapped. The lowest mixture of them with the composition Ra2HoIn2I13, by shares of the atoms, with formation energies in eV per atom:
0.2222 of HoI3 (P1), -1.4546
0.4444 of InI3 (C2/m), -0.6146
0.3333 of RaI2 (Pc), -1.9229
The mixture's formation energy is -1.2374 and that of the lowest state of Ra2HoIn2I13 is -1.2517 eV per atom, so the crystal lies 14.4 meV/atom below the mixture at 0 K, without zero-point energy. At 0 K in this potential, Ra2HoIn2I13 is stable against decomposition into HoI3, InI3 and RaI2. A competing phase that the list lacks would raise that height.

Other phases, with the space group that each started in, its formation energy in eV per atom and its height in meV per atom above that mixture's plane, which isn't unique, as the mixture has fewer phases than elements:
Ho2I5 (P21/m) -1.643, 0
RaI2 (P-62m) -1.921, +2
RaIn2I8 (C2/m) -0.961, +10
InI3 (P21/c) -0.596, +19
RaI2 (Pnma) -1.871, +52
RaI4 (P-1) -1.155, +54
RaI4 (P-1) -1.154, +55
HoI4 (C2/m) -1.133, +58
RaI2 (Fm-3m) -1.864, +59
InI4 (C2/m) -0.449, +70
RaI3 (P-1) -1.404, +73
RaHoI4 (C2/c) -1.802, +107
HoI2 (F-43m) -1.785, +108
I2 (Cmce) 0.000, +138
InI2 (R3c) -0.607, +166
InI2 (Pnna) -0.603, +170
HoI2 (R3m) -1.664, +229
RaInI3 (P21/c) -1.335, +256
I2 (Immm) 0.118, +256
I2 (I4/mmm) 0.160, +298
In5I9 (R-3c) -0.519, +300
In2I3 (P212121) -0.576, +325
Ra3I5 (C2/m) -1.819, +327
In2I3 (P21/c) -0.551, +349
In3I4 (C2/m) -0.487, +468
In4I5 (I4/m) -0.466, +520
In5I6 (C2/m) -0.479, +525
InI (Cmcm) -0.531, +560
InI (Fm-3m) -0.489, +602
InI (Pm-3m) -0.481, +610
Ho2I3 (C2/m) -1.473, +772
Ra6InI5 (C2/m) -1.208, +1766
Ra5InI4 (I4/m) -1.238, +1768
In (I4/mmm) 0.000, +2044
In (P63/mmc) 0.011, +2055
Ra2In2I (R-3m) -0.987, +2055
In (I-43m) 0.013, +2057
In (R-3m) 0.014, +2058
HoIn7 (Fm-3m) -0.267, +2197
HoIn5 (C2/m) -0.349, +2255
RaIn4 (I4/mmm) -0.449, +2285
RaIn6 (P4/mmm) -0.251, +2286
Ra2InI (Cmcm) -0.966, +2325
HoIn3 (Pm-3m) -0.530, +2354
HoIn3 (P63/mmc) -0.517, +2367
HoIn3 (R-3m) -0.513, +2371
Ra3In8 (Immm) -0.476, +2509
HoIn2 (P6/mmm) -0.620, +2544
HoIn2 (Imma) -0.602, +2562
HoIn2 (Cmmm) -0.587, +2577
RaIn2 (Imma) -0.554, +2639
Ra5In2I2 (Cmce) -0.891, +2646
RaIn2 (P63/mmc) -0.508, +2685
Ho3In5 (Pnma) -0.613, +2691
Ho3In5 (Cmcm) -0.609, +2695
Ho2In3 (P4/m) -0.623, +2765
Ra3In5 (P63/mmc) -0.505, +2832
Ho4In5 (P63/mcm) -0.610, +2928
Ra7In10 (R-3m) -0.491, +2974
HoIn (P4/mmm) -0.742, +2982
HoIn (Pm-3m) -0.742, +2982
Ra3In4 (Immm) -0.521, +3001
HoIn (Pbcm) -0.687, +3037
HoIn (Cmcm) -0.642, +3082
Ra5In6 (P63/mcm) -0.480, +3132
Ra5In6 (P-6m2) -0.480, +3132
Ho5In4 (P63/mcm) -0.704, +3207
Ho4In3 (R-3) -0.756, +3209
RaIn (Fdd2) -0.527, +3241
RaIn (I4/mmm) -0.509, +3259
Ho3In2 (P42/mnm) -0.771, +3289
Ra5In2I (I4/mcm) -0.614, +3347
Ho3In2 (I4/mcm) -0.695, +3365
Ho5In3 (P4/ncc) -0.726, +3418
Ho5In3 (I4/mcm) -0.698, +3446
Ho5In3 (P63/mcm) -0.687, +3458
Ra5In4 (C2/m) -0.466, +3494
Ho2In (Pnma) -0.769, +3515
Ho2In (P63/mmc) -0.766, +3518
Ho7In3 (C2/m) -0.683, +3713
Ho9In4 (I4/m) -0.652, +3718
Ra5In3 (I4/mcm) -0.427, +3773
Ho5In2 (R-3m) -0.647, +3797
Ho3In (P63/mmc) -0.621, +3943
Ra2In (Pnma) -0.365, +3979
Ra2In (P-62m) -0.364, +3979
Ho3In (Pm-3m) -0.539, +4025
Ra9In4 (I4/m) -0.328, +4104
Ra5In2 (Ibam) -0.305, +4202
Ra28In11 (Imm2) -0.287, +4233
Ra8In3 (R-3c) -0.276, +4276
Ra8In3 (P-1) -0.275, +4277
Ra3In (P63/m) -0.272, +4359
Ho5In (Cmmm) -0.360, +4484
Ho13In2 (P-1) -0.318, +4638
Ra5In (C2/m) -0.144, +4774
Ho8In (I4/mmm) -0.247, +4784
Ho (R-3m) 0.000, +5404
Ho (P63/mmc) 0.011, +5415
Ho (P63/mmc) 0.033, +5437
Ra (Im-3m) 0.000, +5493
Ra (I4/mmm) 0.005, +5498
Ra (P63/mmc) 0.034, +5526
Ra (Fm-3m) 0.037, +5529

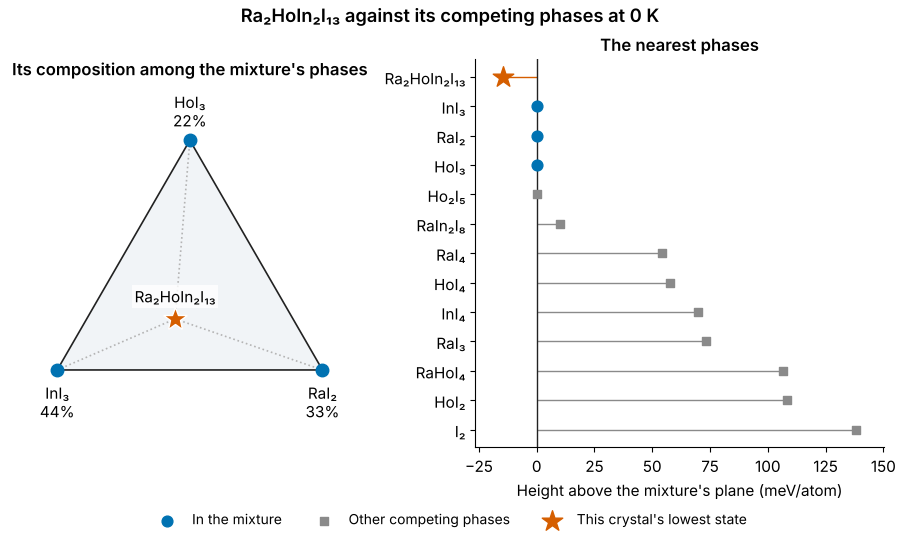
At 0 K the lowest state of Ra2HoIn2I13 lies 14.4 meV/atom below the lowest mixture of the competing phases that were tried, which by shares of the atoms is 44% InI3, 33% RaI2 and 22% HoI3. On the right, the lowest form of each nearby phase is set against a plane through the mixture's energies. With fewer phases than elements that plane isn't unique, so the other phases' heights depend on its choice.

## The polymorphs against temperature

A polymorph is one ordered structure, or one framework with all its orderings, and states of nearly the same structure count as one. Its free energy is its static energy, with the free energy of its own orderings if it has any, plus harmonic vibrations, which for a framework are interpolated between those of up to three orderings. The symmetry copies of a framework's lowest ordering don't count as entropy in it, though some may remain where its symmetry wasn't found. Polymorphs don't mix: at each temperature the crystal takes the one of lowest free energy. The harmonic estimate flatters floppy frameworks, above all when hot, and knows nothing of melting. Orderings are worked out for only a few frameworks at most, so any other polymorph has no entropy of mixing, and its free energy is an upper bound.

The polymorphs in order of free energy at 300 K, with the space group (at a tolerance of its own, so it can differ from the other tables') and the volume in Å³/atom of the lowest state, and the energy in meV per atom above the products: static, and then the free energy at 100, 300, 600 and 900 K:
S1, P1, 49.03: -14.4; -17.3, -15.7, +16.4, +70.8
S8, P1, 50.48: -11.6; -15.1, -14.6, +16.7, +72.2
F1, P1, 50.48: -13.6; -16.1, -13.9, +20.0, +78.2 (orderings of one framework)
S2, P1, 48.82: -13.8; -16.3, -13.9, +20.4, +78.8
S6, P1, 49.43: -12.2; -15.0, -13.1, +20.2, +77.8
S10, P1, 50.66: -11.4; -14.2, -12.5, +20.7, +78.0
F2, P1, 51.99: -9.1; -12.2, -11.1, +21.2, +77.8 (orderings of one framework)
S18, P1, 50.50: -9.6; -12.4, -10.6, +22.7, +80.2
S15, P1, 49.66: -10.1; -12.7, -10.4, +23.7, +81.9
S23, P1, 50.49: -7.8; -10.5, -8.1, +26.0, +84.3
S20, P1, 47.60: -8.6; -10.8, -7.8, +27.4, +86.7
S71, P1, 49.59: -5.3; -8.2, -6.6, +26.3, +83.5
S51, P1, 51.51: -5.9; -8.5, -6.3, +27.6, +85.7
S130, P1, 50.42: -2.9; -6.1, -5.1, +27.1, +83.4
S103, P1, 48.84: -4.3; -7.0, -4.8, +28.9, +86.9
S21, P1, 48.19: -8.2; -9.5, -4.4, +33.7, +96.1
S129, P1, 46.95: -3.0; -4.7, -0.4, +36.6, +97.8

Would Ra2HoIn2I13 split into other compounds? At each temperature in K, its lowest polymorph, that polymorph's free energy in meV per atom above the products', so that it splits where this is positive, and the reaction:
0 (static): S1, -14.4; Ra2HoIn2I13 → HoI3 + 2 InI3 + 2 RaI2
100: S1, -17.3; Ra2HoIn2I13 → HoI3 + 2 InI3 + 2 RaI2
200: S1, -20.6; Ra2HoIn2I13 → HoI3 + 2 InI3 + 2 RaI2
300: S1, -15.7; Ra2HoIn2I13 → HoI3 + 2 RaI2 + In2I6 (gas)
450: S1, -0.1; Ra2HoIn2I13 → HoI3 + 2 RaI2 + In2I6 (gas)
600: S1, +16.4; 4 Ra2HoIn2I13 → 8 RaI2 + 2 Ho2I5 + 8 InI3 (gas) + I2 (gas)
750: S1, +43.9; 4 Ra2HoIn2I13 → 2 Ho2I5 + 8 RaI2 + 8 InI3 (gas) + I2 (gas)
900: S1, +70.8; 4 Ra2HoIn2I13 → 2 Ho2I5 + 8 RaI2 + 8 InI3 (gas) + I2 (gas)

In this potential, at 100 and 200 K Ra2HoIn2I13 would not split into HoI3, InI3 and RaI2; at 300 K it would not split into HoI3, RaI2 and In2I6 gas; at 450 K it is within 5 meV/atom of HoI3, RaI2 and In2I6 gas, which is taken as too close to call; at 600, 750 and 900 K it is unstable, and would split into Ho2I5, RaI2, I2 gas and InI3 gas. The products are the lowest mixture of the competing phases at each temperature, as ordered harmonic solids or ideal gases at 1 bar. There are no liquids, so a temperature at which a gas appears is rough. They form no solid solutions, which flatters a hot crystal. Nothing here says how fast it would split. Among the products at 0 K, HoI3, InI3 and RaI2 came from a known structure with an element swapped.

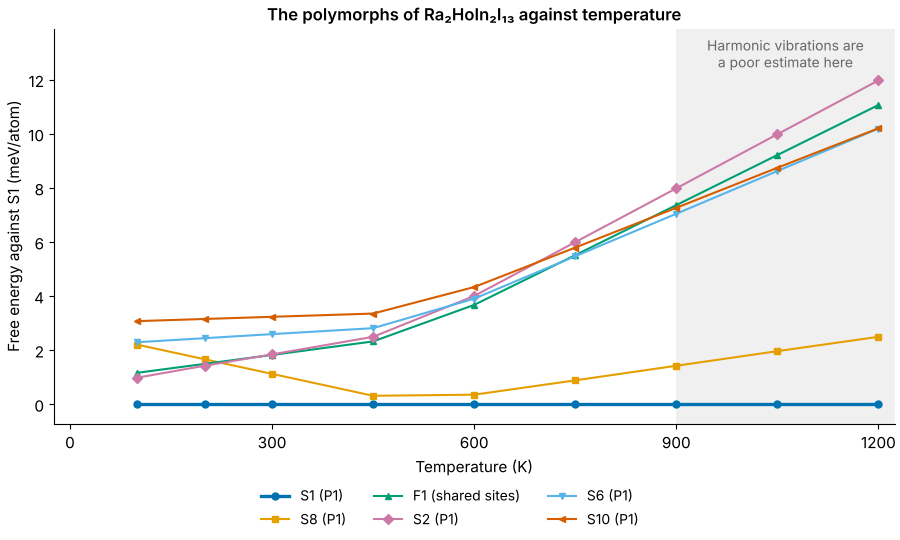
The free energies of the 6 polymorphs that come nearest to the lowest at some temperature up to 900 K, each with harmonic vibrations and any orderings of its own. The lowest is S1 from 100 to 900 K. The next is S8 at 300 K, 1.1 meV/atom higher, and S8 at 900 K, 1.4 meV/atom higher.

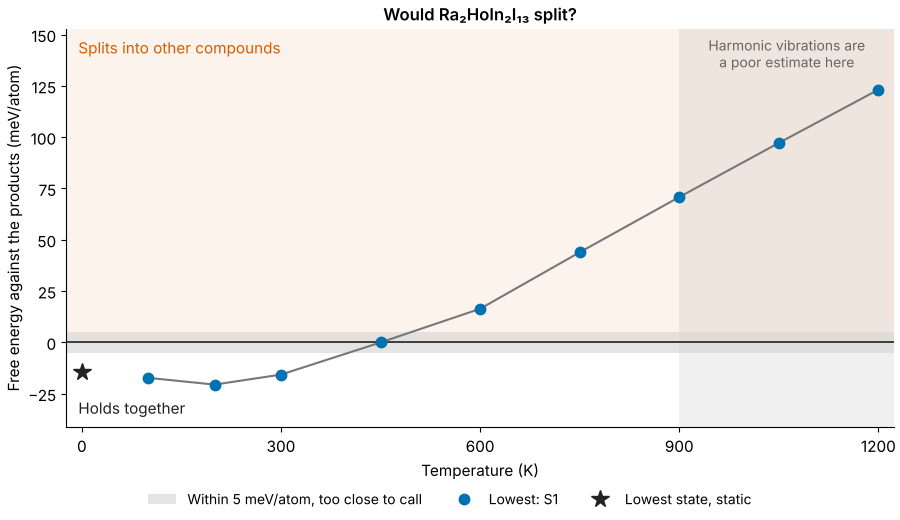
The free energy of the lowest polymorph against the lowest products at each temperature, in the learned potential with harmonic vibrations on both sides. It lies at -15.7 meV/atom at 300 K and +70.8 at 900 K. The products are HoI3, RaI2 and In2I6 gas at 300 K, and Ho2I5, RaI2, I2 gas and InI3 gas at 900 K. They form no solid solutions, and nothing is allowed to melt.
